# The orderings of Lu9Nb2Tl on framework F3

Lu9Nb2Tl is treated as an alloy, with no charges. This lists ways in which its elements can be arranged on one framework, each relaxed, atoms and cell together. These energies come from a learned interatomic potential, not from DFT, and are for static structures at zero pressure.

Framework F3 was taken from state S37. In its cell of 48 atoms, Lu and Tl share sites, which gives 91390 arrangements. With the shared sites taken as alike it has space group P4/nmm, and 32 symmetry operations map the cell on itself. 1380 distinct ones were relaxed. A lattice cluster expansion proposed most of them, by importance sampling, but every energy is the potential's own.

The mean cell, in Å and degrees: a 4.790, b 4.793, c 54.931, α 90.0, β 90.0, γ 90.0
Its other atoms, in fractional coordinates:
Nb 0.750 0.750 0.042
Nb 0.750 0.750 0.985
Nb 0.750 0.250 0.015
Nb 0.750 0.250 0.958
Nb 0.250 0.250 0.042
Nb 0.250 0.250 0.985
Nb 0.250 0.750 0.015
Nb 0.250 0.750 0.958
The shared sites:
1 0.750 0.750 0.212
2 0.750 0.250 0.078
3 0.750 0.250 0.611
4 0.750 0.750 0.922
5 0.750 0.250 0.168
6 0.750 0.250 0.876
7 0.750 0.750 0.124
8 0.750 0.250 0.256
9 0.750 0.750 0.832
10 0.750 0.250 0.699
11 0.750 0.750 0.477
12 0.750 0.250 0.345
13 0.750 0.250 0.788
14 0.750 0.750 0.566
15 0.750 0.250 0.433
16 0.750 0.750 0.301
17 0.750 0.750 0.744
18 0.750 0.250 0.522
19 0.750 0.750 0.389
20 0.750 0.750 0.655
21 0.250 0.250 0.212
22 0.250 0.750 0.078
23 0.250 0.750 0.611
24 0.250 0.250 0.922
25 0.250 0.750 0.168
26 0.250 0.750 0.876
27 0.250 0.250 0.124
28 0.250 0.750 0.256
29 0.250 0.250 0.832
30 0.250 0.750 0.700
31 0.250 0.250 0.477
32 0.250 0.750 0.345
33 0.250 0.750 0.788
34 0.250 0.250 0.566
35 0.250 0.750 0.433
36 0.250 0.250 0.301
37 0.250 0.250 0.744
38 0.250 0.750 0.522
39 0.250 0.250 0.389
40 0.250 0.250 0.655

Each line gives the elements on the shared sites in that order, the space group before relaxing if it isn't P1, the number of arrangements that symmetry makes the same as this one, the relaxed volume in Å³/atom, and the energy in meV per atom above the lowest state of Lu9Nb2Tl that the search found. These are the 100 lowest of the 1380, in no order.

Lu Lu Lu Lu Lu Lu Tl Lu Lu Lu Lu Lu Lu Lu Tl Lu Lu Lu Lu Lu Lu Lu Tl Lu Lu Tl Lu Lu Lu Lu Lu Lu Lu Lu Lu Lu Lu Lu Lu Lu, Pmm2, ×8, 26.17, +5.0
Lu Lu Lu Lu Lu Lu Lu Lu Lu Lu Lu Lu Lu Lu Lu Lu Lu Lu Tl Lu Lu Lu Lu Lu Lu Tl Tl Lu Lu Lu Lu Lu Lu Tl Lu Lu Lu Lu Lu Lu, Pmm2, ×8, 26.17, +5.1
Lu Lu Lu Lu Lu Lu Tl Lu Lu Tl Lu Lu Lu Lu Lu Lu Lu Lu Lu Lu Lu Lu Lu Lu Lu Tl Lu Lu Lu Lu Lu Lu Lu Lu Lu Lu Lu Tl Lu Lu, Pmm2, ×8, 26.17, +4.5
Lu Lu Lu Lu Lu Tl Tl Lu Lu Lu Lu Lu Lu Tl Lu Lu Lu Lu Tl Lu Lu Lu Lu Lu Lu Lu Lu Lu Lu Lu Lu Lu Lu Lu Lu Lu Lu Lu Lu Lu, Pmm2, ×8, 26.17, +5.7
Lu Lu Lu Lu Lu Tl Lu Lu Lu Lu Lu Lu Lu Lu Lu Lu Lu Lu Lu Lu Lu Lu Lu Lu Lu Lu Tl Lu Lu Tl Lu Lu Lu Lu Lu Lu Lu Tl Lu Lu, Pmm2, ×8, 26.17, +5.2
Lu Lu Lu Lu Lu Lu Lu Lu Lu Lu Lu Tl Lu Lu Lu Lu Lu Lu Lu Lu Lu Lu Lu Lu Lu Tl Tl Lu Lu Tl Lu Lu Lu Lu Lu Lu Lu Lu Lu Lu, Pmm2, ×8, 26.17, +5.7
Lu Lu Lu Lu Lu Lu Tl Lu Lu Lu Lu Lu Lu Lu Lu Lu Tl Tl Lu Lu Lu Lu Lu Lu Lu Tl Lu Lu Lu Lu Lu Lu Lu Lu Lu Lu Lu Lu Lu Lu, Pmm2, ×8, 26.17, +5.0
Lu Lu Lu Lu Lu Tl Lu Lu Lu Lu Lu Lu Lu Lu Lu Lu Lu Lu Tl Lu Lu Lu Lu Lu Lu Lu Tl Lu Lu Tl Lu Lu Lu Lu Lu Lu Lu Lu Lu Lu, Pmm2, ×8, 26.17, +5.0
Lu Lu Lu Lu Lu Tl Lu Lu Lu Lu Lu Lu Lu Tl Lu Lu Lu Lu Lu Lu Lu Lu Lu Lu Lu Lu Tl Lu Lu Lu Lu Lu Lu Lu Lu Lu Tl Lu Lu Lu, Pmm2, ×8, 26.16, +4.6
Lu Lu Lu Lu Lu Lu Lu Lu Lu Lu Lu Lu Lu Lu Lu Lu Lu Tl Lu Lu Lu Lu Lu Lu Lu Tl Tl Lu Lu Lu Lu Lu Lu Lu Lu Tl Lu Lu Lu Lu, Pmm2, ×8, 26.18, +5.7
Lu Lu Lu Lu Lu Tl Lu Lu Lu Tl Lu Lu Lu Lu Lu Lu Lu Lu Lu Lu Lu Lu Lu Lu Lu Lu Tl Tl Lu Lu Lu Lu Lu Lu Lu Lu Lu Lu Lu Lu, Pmm2, ×8, 26.16, +5.4
Lu Lu Lu Lu Lu Lu Lu Lu Lu Lu Lu Lu Lu Lu Lu Lu Lu Lu Lu Lu Lu Lu Lu Lu Lu Tl Tl Tl Lu Lu Lu Lu Lu Lu Lu Lu Lu Lu Lu Tl, Pmm2, ×8, 26.16, +5.0
Lu Lu Lu Lu Lu Tl Lu Tl Lu Lu Lu Lu Lu Lu Lu Lu Lu Lu Lu Lu Lu Lu Tl Lu Lu Lu Tl Lu Lu Lu Lu Lu Lu Lu Lu Lu Lu Lu Lu Lu, Pmm2, ×8, 26.17, +5.1
Lu Lu Lu Lu Lu Lu Tl Lu Lu Lu Lu Lu Lu Lu Lu Lu Lu Lu Lu Lu Lu Lu Lu Lu Lu Tl Lu Tl Lu Lu Lu Lu Lu Lu Tl Lu Lu Lu Lu Lu, Pmm2, ×8, 26.17, +5.3
Lu Lu Lu Lu Lu Lu Lu Lu Lu Lu Lu Lu Lu Tl Lu Lu Lu Lu Lu Lu Lu Lu Lu Lu Lu Tl Tl Lu Lu Tl Lu Lu Lu Lu Lu Lu Lu Lu Lu Lu, Pmm2, ×8, 26.17, +5.4
Lu Lu Lu Lu Lu Tl Tl Lu Lu Lu Lu Tl Lu Lu Lu Lu Lu Lu Lu Lu Lu Lu Lu Lu Lu Lu Lu Lu Lu Lu Lu Lu Lu Lu Lu Lu Lu Tl Lu Lu, Pmm2, ×8, 26.17, +5.0
Lu Lu Lu Lu Lu Lu Tl Tl Lu Lu Lu Lu Lu Lu Lu Lu Lu Lu Lu Lu Lu Lu Lu Lu Lu Tl Lu Lu Lu Lu Lu Lu Lu Lu Lu Lu Lu Lu Tl Lu, Pmm2, ×8, 26.16, +4.7
Lu Lu Lu Lu Lu Tl Lu Lu Lu Lu Tl Lu Lu Lu Lu Lu Lu Lu Lu Lu Lu Lu Lu Lu Lu Lu Tl Tl Lu Lu Lu Lu Lu Lu Lu Lu Lu Lu Lu Lu, Pmm2, ×8, 26.17, +5.0
Lu Lu Lu Lu Lu Lu Tl Lu Lu Tl Lu Lu Lu Lu Lu Lu Lu Lu Lu Lu Lu Lu Lu Lu Lu Tl Lu Lu Lu Lu Lu Lu Lu Lu Lu Tl Lu Lu Lu Lu, Pmma, ×4, 26.16, +4.5
Lu Lu Lu Lu Lu Lu Lu Lu Lu Tl Lu Lu Lu Lu Lu Lu Lu Lu Lu Lu Lu Lu Lu Lu Lu Tl Lu Lu Lu Lu Lu Lu Lu Lu Lu Lu Lu Tl Tl Lu, Pmm2, ×8, 26.17, +6.0
Lu Lu Lu Lu Lu Lu Lu Lu Lu Lu Lu Lu Lu Lu Lu Lu Lu Lu Tl Tl Lu Lu Lu Lu Lu Tl Tl Lu Lu Lu Lu Lu Lu Lu Lu Lu Lu Lu Lu Lu, Pmm2, ×8, 26.17, +5.4
Lu Lu Lu Lu Lu Lu Lu Lu Lu Lu Lu Lu Lu Tl Tl Lu Lu Lu Lu Lu Lu Lu Lu Lu Lu Tl Tl Lu Lu Lu Lu Lu Lu Lu Lu Lu Lu Lu Lu Lu, Pmma, ×4, 26.17, +5.1
Lu Lu Lu Lu Lu Tl Tl Lu Lu Lu Lu Lu Lu Lu Tl Lu Lu Lu Lu Lu Lu Lu Lu Lu Lu Lu Lu Lu Lu Lu Lu Lu Lu Tl Lu Lu Lu Lu Lu Lu, Pmm2, ×8, 26.16, +5.1
Lu Lu Lu Lu Lu Lu Tl Lu Lu Lu Lu Lu Lu Lu Lu Tl Lu Lu Lu Lu Lu Lu Tl Lu Lu Tl Lu Lu Lu Lu Lu Lu Lu Lu Lu Lu Lu Lu Lu Lu, Pmm2, ×8, 26.17, +5.7
Lu Lu Lu Lu Lu Lu Lu Lu Lu Tl Lu Tl Lu Lu Lu Lu Lu Lu Lu Lu Lu Lu Lu Lu Lu Tl Lu Lu Lu Lu Lu Lu Lu Lu Lu Lu Lu Tl Lu Lu, P4mm, ×4, 26.18, +6.0
Lu Lu Lu Lu Lu Lu Lu Lu Lu Lu Lu Lu Lu Lu Lu Lu Lu Lu Tl Lu Lu Lu Tl Lu Lu Tl Tl Lu Lu Lu Lu Lu Lu Lu Lu Lu Lu Lu Lu Lu, Pmm2, ×8, 26.17, +5.4
Lu Lu Lu Lu Lu Tl Lu Lu Lu Lu Lu Lu Lu Lu Lu Lu Lu Lu Lu Tl Lu Lu Lu Lu Lu Lu Tl Lu Lu Lu Lu Tl Lu Lu Lu Lu Lu Lu Lu Lu, Pmma, ×4, 26.17, +5.4
Lu Lu Lu Lu Lu Lu Tl Lu Lu Lu Lu Lu Lu Lu Tl Lu Lu Lu Lu Lu Lu Lu Lu Lu Lu Tl Lu Lu Lu Lu Lu Lu Lu Lu Lu Lu Tl Lu Lu Lu, Pmm2, ×8, 26.17, +5.1
Lu Lu Lu Lu Lu Tl Tl Lu Lu Lu Tl Lu Lu Lu Lu Lu Lu Lu Lu Lu Lu Lu Lu Lu Lu Lu Lu Lu Lu Lu Lu Tl Lu Lu Lu Lu Lu Lu Lu Lu, Pmm2, ×8, 26.17, +5.0
Lu Lu Lu Lu Lu Tl Tl Lu Lu Lu Lu Lu Lu Lu Lu Lu Lu Lu Lu Lu Lu Lu Lu Lu Lu Lu Lu Lu Lu Lu Lu Lu Lu Lu Lu Tl Lu Lu Tl Lu, Pmm2, ×8, 26.15, +6.0
Lu Lu Lu Lu Lu Tl Tl Lu Lu Lu Lu Lu Lu Lu Lu Lu Lu Lu Lu Lu Lu Lu Lu Lu Lu Tl Tl Lu Lu Lu Lu Lu Lu Lu Lu Lu Lu Lu Lu Lu, P4/nmm, ×1, 26.43, +6.1
Lu Lu Lu Lu Lu Tl Lu Lu Lu Lu Lu Lu Lu Lu Lu Lu Tl Lu Lu Lu Lu Lu Lu Lu Lu Lu Tl Lu Lu Lu Lu Lu Lu Lu Lu Lu Lu Lu Tl Lu, Pmm2, ×8, 26.17, +5.0
Lu Lu Lu Lu Lu Lu Lu Lu Lu Lu Lu Lu Lu Lu Lu Lu Lu Tl Lu Lu Lu Lu Lu Lu Lu Tl Tl Lu Lu Lu Lu Lu Lu Lu Lu Lu Lu Lu Lu Tl, Pmm2, ×8, 26.17, +5.0
Lu Lu Lu Lu Lu Lu Tl Lu Lu Lu Lu Lu Lu Lu Lu Lu Lu Lu Lu Tl Lu Lu Lu Lu Lu Tl Lu Lu Lu Lu Lu Lu Lu Lu Tl Lu Lu Lu Lu Lu, Pmm2, ×8, 26.17, +5.4
Lu Lu Tl Lu Lu Lu Tl Lu Lu Lu Lu Lu Lu Lu Tl Lu Lu Lu Lu Lu Lu Lu Lu Lu Lu Tl Lu Lu Lu Lu Lu Lu Lu Lu Lu Lu Lu Lu Lu Lu, Pmm2, ×8, 26.17, +5.8
Lu Lu Lu Lu Lu Lu Lu Lu Lu Lu Lu Lu Lu Lu Lu Lu Lu Lu Tl Lu Lu Lu Lu Lu Lu Tl Tl Lu Lu Tl Lu Lu Lu Lu Lu Lu Lu Lu Lu Lu, Pmm2, ×8, 26.17, +5.8
Lu Lu Lu Lu Lu Lu Tl Lu Lu Lu Lu Lu Lu Lu Lu Tl Lu Lu Lu Lu Lu Lu Lu Lu Lu Tl Lu Lu Lu Lu Lu Lu Lu Lu Tl Lu Lu Lu Lu Lu, Pmm2, ×8, 26.16, +5.4
Lu Lu Lu Lu Lu Lu Tl Lu Lu Lu Lu Lu Lu Lu Lu Lu Tl Lu Lu Lu Lu Lu Lu Lu Lu Tl Lu Lu Lu Lu Tl Lu Lu Lu Lu Lu Lu Lu Lu Lu, Pmm2, ×8, 26.17, +5.1
Lu Lu Lu Lu Lu Tl Tl Lu Lu Lu Lu Tl Lu Lu Lu Lu Lu Lu Lu Lu Lu Lu Lu Lu Lu Lu Lu Lu Lu Lu Lu Lu Lu Lu Lu Lu Lu Lu Lu Tl, Pmm2, ×8, 26.17, +5.4
Lu Lu Lu Lu Lu Lu Tl Lu Lu Tl Lu Lu Lu Tl Lu Lu Lu Lu Lu Lu Lu Lu Lu Lu Lu Tl Lu Lu Lu Lu Lu Lu Lu Lu Lu Lu Lu Lu Lu Lu, Pmm2, ×8, 26.16, +4.6
Lu Lu Lu Lu Lu Tl Tl Lu Lu Lu Lu Lu Lu Lu Lu Lu Lu Lu Lu Lu Lu Lu Lu Lu Lu Lu Lu Tl Lu Lu Lu Lu Lu Lu Tl Lu Lu Lu Lu Lu, Pmm2, ×8, 26.17, +5.3
Lu Lu Lu Lu Lu Tl Lu Lu Lu Lu Lu Lu Lu Lu Lu Lu Lu Lu Lu Lu Lu Lu Lu Lu Lu Lu Tl Tl Lu Lu Lu Lu Lu Lu Lu Lu Lu Lu Lu Tl, Pmm2, ×8, 26.17, +5.0
Lu Lu Lu Lu Lu Tl Lu Tl Lu Lu Lu Lu Lu Lu Lu Lu Tl Lu Lu Lu Lu Lu Lu Lu Lu Lu Tl Lu Lu Lu Lu Lu Lu Lu Lu Lu Lu Lu Lu Lu, Pmm2, ×8, 26.16, +4.7
Lu Lu Tl Lu Lu Tl Lu Lu Lu Lu Tl Lu Lu Lu Lu Lu Lu Lu Lu Lu Lu Lu Lu Lu Lu Lu Tl Lu Lu Lu Lu Lu Lu Lu Lu Lu Lu Lu Lu Lu, Pmm2, ×8, 26.17, +5.0
Lu Lu Lu Lu Lu Lu Lu Lu Lu Lu Lu Lu Lu Lu Lu Lu Lu Lu Tl Lu Lu Lu Lu Lu Lu Tl Tl Tl Lu Lu Lu Lu Lu Lu Lu Lu Lu Lu Lu Lu, Pmm2, ×8, 26.16, +4.7
Lu Lu Lu Lu Lu Lu Lu Lu Lu Lu Lu Lu Lu Tl Lu Tl Lu Lu Lu Lu Lu Lu Lu Lu Lu Tl Tl Lu Lu Lu Lu Lu Lu Lu Lu Lu Lu Lu Lu Lu, Pmm2, ×8, 26.17, +5.0
Lu Lu Lu Lu Lu Tl Lu Lu Lu Lu Tl Lu Lu Lu Lu Lu Tl Lu Lu Lu Lu Lu Lu Lu Lu Lu Tl Lu Lu Lu Lu Lu Lu Lu Lu Lu Lu Lu Lu Lu, Pmm2, ×8, 26.17, +5.0
Lu Lu Tl Lu Lu Lu Lu Tl Lu Lu Lu Lu Lu Lu Lu Lu Lu Lu Lu Lu Lu Lu Lu Lu Lu Lu Tl Lu Lu Lu Lu Lu Lu Lu Tl Lu Lu Lu Lu Lu, Pmm2, ×8, 26.18, +6.1
Lu Lu Lu Lu Lu Lu Lu Lu Lu Tl Tl Lu Lu Lu Lu Lu Lu Lu Lu Lu Lu Lu Lu Lu Lu Tl Tl Lu Lu Lu Lu Lu Lu Lu Lu Lu Lu Lu Lu Lu, Pmm2, ×8, 26.17, +4.9
Lu Lu Lu Lu Lu Tl Lu Lu Lu Lu Lu Lu Lu Lu Lu Lu Lu Tl Lu Lu Lu Lu Lu Lu Lu Lu Tl Tl Lu Lu Lu Lu Lu Lu Lu Lu Lu Lu Lu Lu, Pmm2, ×8, 26.17, +5.1
Lu Lu Lu Lu Lu Lu Tl Lu Lu Lu Lu Lu Lu Lu Lu Lu Lu Lu Tl Tl Lu Lu Lu Lu Lu Tl Lu Lu Lu Lu Lu Lu Lu Lu Lu Lu Lu Lu Lu Lu, Pmm2, ×8, 26.17, +5.4
Lu Lu Lu Lu Lu Lu Tl Lu Lu Lu Lu Lu Lu Lu Lu Lu Lu Lu Lu Tl Lu Lu Lu Lu Lu Tl Lu Lu Lu Lu Lu Tl Lu Lu Lu Lu Lu Lu Lu Lu, Pmma, ×4, 26.17, +5.4
Lu Lu Lu Lu Lu Tl Tl Lu Lu Lu Lu Tl Lu Lu Lu Lu Lu Tl Lu Lu Lu Lu Lu Lu Lu Lu Lu Lu Lu Lu Lu Lu Lu Lu Lu Lu Lu Lu Lu Lu, Pmm2, ×8, 26.17, +5.7
Lu Lu Lu Lu Lu Tl Lu Lu Lu Lu Lu Lu Lu Lu Tl Lu Lu Lu Lu Lu Lu Lu Lu Lu Lu Lu Tl Lu Lu Lu Lu Lu Lu Tl Lu Lu Lu Lu Lu Lu, Pmma, ×4, 26.16, +5.1
Lu Lu Lu Lu Lu Lu Tl Lu Lu Lu Lu Tl Lu Lu Lu Lu Lu Lu Lu Lu Lu Lu Tl Lu Lu Tl Lu Lu Lu Lu Lu Lu Lu Lu Lu Lu Lu Lu Lu Lu, Pmm2, ×8, 26.17, +5.4
Lu Lu Lu Lu Lu Tl Lu Lu Lu Lu Lu Lu Lu Lu Lu Lu Lu Lu Lu Lu Lu Lu Lu Lu Lu Lu Tl Lu Lu Lu Lu Lu Lu Lu Lu Tl Lu Lu Lu Tl, Pmm2, ×8, 26.17, +5.7
Lu Lu Lu Lu Lu Tl Tl Lu Lu Tl Lu Lu Lu Lu Tl Lu Lu Lu Lu Lu Lu Lu Lu Lu Lu Lu Lu Lu Lu Lu Lu Lu Lu Lu Lu Lu Lu Lu Lu Lu, Pmm2, ×8, 26.17, +5.7
Lu Lu Lu Lu Lu Lu Tl Lu Lu Lu Lu Lu Lu Lu Lu Lu Lu Lu Lu Tl Lu Lu Lu Lu Lu Tl Lu Lu Lu Lu Lu Lu Lu Lu Lu Lu Lu Tl Lu Lu, Pmm2, ×8, 26.17, +5.0
Lu Lu Lu Lu Lu Lu Lu Lu Lu Lu Lu Lu Lu Lu Lu Tl Tl Lu Lu Lu Lu Lu Lu Lu Lu Tl Tl Lu Lu Lu Lu Lu Lu Lu Lu Lu Lu Lu Lu Lu, Pmm2, ×8, 26.16, +4.6
Lu Lu Lu Lu Lu Tl Lu Lu Lu Lu Lu Lu Lu Lu Lu Lu Tl Lu Lu Lu Lu Lu Lu Lu Lu Lu Tl Tl Lu Lu Lu Lu Lu Lu Lu Lu Lu Lu Lu Lu, Pmma, ×4, 26.16, +4.7
Lu Lu Lu Lu Lu Tl Tl Lu Lu Lu Tl Lu Lu Lu Lu Lu Lu Lu Lu Lu Lu Lu Lu Lu Lu Lu Lu Tl Lu Lu Lu Lu Lu Lu Lu Lu Lu Lu Lu Lu, Pmm2, ×8, 26.17, +5.0
Lu Lu Tl Lu Lu Lu Tl Lu Lu Lu Lu Lu Lu Lu Lu Lu Lu Lu Lu Lu Lu Lu Lu Lu Lu Tl Lu Lu Lu Lu Lu Lu Lu Lu Lu Lu Lu Lu Tl Lu, Pmma, ×4, 26.17, +5.5
Lu Lu Lu Lu Lu Lu Tl Lu Lu Tl Lu Lu Lu Lu Lu Tl Lu Lu Lu Lu Lu Lu Lu Lu Lu Tl Lu Lu Lu Lu Lu Lu Lu Lu Lu Lu Lu Lu Lu Lu, Pmm2, ×8, 26.16, +5.3
Lu Lu Lu Lu Lu Lu Tl Lu Lu Lu Lu Lu Lu Lu Lu Lu Lu Lu Lu Lu Lu Lu Lu Lu Lu Tl Lu Tl Lu Lu Lu Lu Lu Lu Lu Lu Lu Lu Lu Tl, Pmm2, ×8, 26.17, +5.0
Lu Lu Lu Lu Lu Lu Lu Lu Lu Tl Lu Lu Lu Lu Lu Lu Lu Lu Lu Lu Lu Lu Lu Lu Lu Tl Tl Lu Lu Lu Lu Lu Lu Lu Lu Lu Lu Lu Tl Lu, Pmm2, ×8, 26.17, +5.0
Lu Lu Lu Lu Lu Lu Tl Lu Lu Lu Lu Lu Lu Lu Lu Tl Lu Lu Lu Lu Lu Lu Lu Lu Lu Tl Lu Lu Lu Lu Lu Lu Lu Lu Lu Lu Lu Tl Lu Lu, Pmm2, ×8, 26.18, +5.7
Lu Lu Lu Lu Lu Lu Lu Lu Lu Lu Lu Lu Lu Lu Lu Tl Lu Lu Lu Lu Lu Lu Lu Lu Lu Tl Tl Lu Lu Lu Lu Lu Lu Tl Lu Lu Lu Lu Lu Lu, Pmm2, ×8, 26.17, +5.0
Lu Lu Lu Lu Lu Lu Lu Lu Lu Lu Lu Lu Lu Lu Lu Lu Lu Lu Lu Lu Lu Lu Tl Lu Lu Tl Tl Lu Lu Lu Tl Lu Lu Lu Lu Lu Lu Lu Lu Lu, Pmm2, ×8, 26.17, +5.1
Lu Lu Lu Lu Lu Tl Lu Lu Lu Lu Lu Lu Lu Lu Lu Lu Lu Lu Lu Lu Lu Lu Lu Lu Lu Lu Tl Lu Lu Lu Lu Lu Lu Lu Tl Lu Tl Lu Lu Lu, Pmm2, ×8, 26.17, +5.1
Lu Lu Lu Lu Lu Tl Tl Lu Lu Tl Lu Lu Lu Lu Lu Lu Lu Lu Lu Lu Lu Lu Lu Lu Lu Lu Lu Lu Lu Lu Lu Lu Lu Lu Tl Lu Lu Lu Lu Lu, Pmm2, ×8, 26.18, +5.8
Lu Lu Lu Lu Lu Tl Lu Lu Lu Lu Lu Lu Lu Tl Lu Lu Lu Lu Lu Lu Lu Lu Lu Lu Lu Lu Tl Lu Lu Lu Lu Tl Lu Lu Lu Lu Lu Lu Lu Lu, Pmm2, ×8, 26.17, +5.4
Lu Lu Lu Lu Lu Tl Tl Lu Lu Lu Tl Lu Lu Lu Lu Lu Tl Lu Lu Lu Lu Lu Lu Lu Lu Lu Lu Lu Lu Lu Lu Lu Lu Lu Lu Lu Lu Lu Lu Lu, Pmm2, ×8, 26.17, +5.0
Lu Lu Lu Lu Lu Lu Lu Lu Lu Lu Lu Lu Lu Lu Lu Lu Lu Lu Lu Lu Lu Lu Lu Lu Lu Tl Tl Lu Lu Lu Lu Lu Lu Lu Tl Lu Tl Lu Lu Lu, Pmm2, ×8, 26.17, +5.1
Lu Lu Lu Lu Lu Tl Tl Lu Lu Lu Lu Lu Lu Lu Lu Lu Tl Lu Lu Lu Lu Lu Lu Lu Lu Lu Lu Lu Lu Lu Lu Lu Lu Lu Lu Tl Lu Lu Lu Lu, Pmm2, ×8, 26.16, +4.6
Lu Lu Lu Lu Lu Lu Lu Lu Lu Lu Lu Lu Lu Lu Lu Lu Lu Lu Lu Tl Lu Lu Lu Lu Lu Tl Tl Lu Lu Lu Tl Lu Lu Lu Lu Lu Lu Lu Lu Lu, Pmm2, ×8, 26.17, +5.0
Lu Lu Tl Lu Lu Tl Tl Tl Lu Lu Lu Lu Lu Lu Lu Lu Lu Lu Lu Lu Lu Lu Lu Lu Lu Lu Lu Lu Lu Lu Lu Lu Lu Lu Lu Lu Lu Lu Lu Lu, Pmm2, ×8, 26.16, +5.1
Lu Lu Lu Lu Lu Tl Tl Tl Lu Lu Lu Lu Lu Lu Lu Lu Tl Lu Lu Lu Lu Lu Lu Lu Lu Lu Lu Lu Lu Lu Lu Lu Lu Lu Lu Lu Lu Lu Lu Lu, Pmma, ×4, 26.16, +4.7
Lu Lu Lu Lu Lu Lu Lu Lu Lu Lu Lu Lu Lu Tl Lu Lu Lu Lu Lu Lu Lu Lu Lu Lu Lu Tl Tl Lu Lu Lu Lu Tl Lu Lu Lu Lu Lu Lu Lu Lu, Pmm2, ×8, 26.17, +5.4
Lu Lu Lu Lu Lu Tl Lu Lu Lu Lu Lu Lu Lu Lu Lu Lu Lu Lu Tl Lu Lu Lu Lu Lu Lu Lu Tl Lu Lu Lu Lu Lu Lu Lu Lu Lu Lu Tl Lu Lu, Pmm2, ×8, 26.17, +5.1
Lu Lu Lu Lu Lu Tl Tl Lu Lu Lu Lu Lu Lu Lu Lu Lu Lu Lu Lu Lu Lu Lu Lu Lu Lu Lu Lu Lu Lu Lu Lu Tl Lu Lu Lu Lu Tl Lu Lu Lu, Pmm2, ×8, 26.17, +5.0
Lu Lu Lu Lu Lu Lu Lu Lu Lu Lu Lu Lu Lu Lu Lu Lu Lu Lu Tl Lu Lu Lu Lu Lu Lu Tl Tl Lu Lu Lu Lu Lu Lu Lu Lu Lu Lu Lu Lu Tl, Pmm2, ×8, 26.17, +5.5
Lu Lu Lu Lu Lu Tl Tl Lu Lu Lu Lu Lu Lu Lu Lu Lu Lu Lu Lu Lu Lu Lu Lu Lu Lu Lu Lu Lu Lu Lu Lu Lu Lu Lu Lu Lu Tl Lu Tl Lu, Pmm2, ×8, 26.17, +5.1
Lu Lu Lu Lu Lu Lu Lu Lu Lu Lu Lu Lu Lu Lu Lu Lu Tl Lu Lu Lu Lu Lu Tl Lu Lu Tl Tl Lu Lu Lu Lu Lu Lu Lu Lu Lu Lu Lu Lu Lu, Pmm2, ×8, 26.16, +4.7
Lu Lu Lu Lu Lu Lu Lu Lu Lu Tl Lu Tl Lu Lu Lu Lu Lu Lu Lu Lu Lu Lu Lu Lu Lu Tl Tl Lu Lu Lu Lu Lu Lu Lu Lu Lu Lu Lu Lu Lu, Pmm2, ×8, 26.18, +5.0
Lu Lu Lu Lu Lu Tl Tl Lu Lu Lu Lu Lu Lu Lu Lu Lu Lu Lu Lu Tl Lu Lu Lu Lu Lu Lu Lu Lu Lu Lu Lu Lu Lu Lu Lu Tl Lu Lu Lu Lu, Pmm2, ×8, 26.17, +5.0
Lu Lu Lu Lu Lu Lu Tl Lu Lu Lu Lu Lu Lu Lu Lu Lu Lu Tl Lu Lu Lu Lu Lu Lu Lu Tl Lu Lu Lu Lu Lu Lu Lu Lu Lu Lu Lu Lu Lu Tl, Pmm2, ×8, 26.17, +5.0
Lu Lu Lu Lu Lu Lu Lu Lu Lu Lu Lu Lu Lu Lu Lu Lu Lu Tl Lu Lu Lu Lu Lu Lu Lu Tl Tl Lu Lu Tl Lu Lu Lu Lu Lu Lu Lu Lu Lu Lu, Pmm2, ×8, 26.17, +5.3
Lu Lu Lu Lu Lu Tl Tl Lu Lu Tl Lu Lu Lu Lu Lu Lu Lu Tl Lu Lu Lu Lu Lu Lu Lu Lu Lu Lu Lu Lu Lu Lu Lu Lu Lu Lu Lu Lu Lu Lu, Pmm2, ×8, 26.17, +6.0
Lu Lu Lu Lu Lu Lu Tl Lu Lu Lu Tl Lu Lu Lu Lu Lu Lu Lu Lu Lu Lu Lu Lu Lu Lu Tl Lu Tl Lu Lu Lu Lu Lu Lu Lu Lu Lu Lu Lu Lu, Pmm2, ×8, 26.17, +5.0
Lu Lu Lu Lu Lu Tl Lu Tl Lu Lu Lu Lu Lu Lu Lu Lu Lu Lu Lu Lu Lu Lu Lu Lu Lu Lu Tl Lu Lu Lu Lu Lu Lu Lu Lu Lu Lu Lu Tl Lu, Pmm2, ×8, 26.16, +4.7
Lu Lu Lu Lu Lu Tl Tl Lu Lu Lu Lu Lu Lu Lu Tl Lu Lu Lu Lu Lu Lu Lu Lu Lu Lu Lu Lu Lu Lu Lu Lu Lu Lu Lu Lu Lu Lu Lu Lu Tl, Pmm2, ×8, 26.17, +5.4
Lu Lu Lu Lu Lu Lu Lu Lu Lu Lu Lu Lu Lu Lu Tl Tl Lu Lu Lu Lu Lu Lu Lu Lu Lu Tl Tl Lu Lu Lu Lu Lu Lu Lu Lu Lu Lu Lu Lu Lu, Pmm2, ×8, 26.16, +4.6
Lu Lu Lu Lu Lu Lu Tl Lu Lu Lu Lu Tl Lu Lu Lu Lu Lu Tl Lu Lu Lu Lu Lu Lu Lu Tl Lu Lu Lu Lu Lu Lu Lu Lu Lu Lu Lu Lu Lu Lu, Pmm2, ×8, 26.17, +5.7
Lu Lu Lu Lu Lu Tl Lu Lu Lu Lu Lu Lu Lu Lu Lu Lu Lu Lu Lu Lu Lu Lu Lu Lu Lu Lu Lu Lu Lu Tl Lu Lu Lu Tl Tl Lu Lu Lu Lu Lu, Pmm2, ×8, 26.17, +6.0
Lu Lu Lu Lu Lu Lu Tl Tl Lu Lu Lu Lu Lu Lu Lu Lu Lu Lu Lu Lu Lu Lu Lu Lu Lu Tl Lu Lu Lu Lu Lu Lu Lu Lu Tl Lu Lu Lu Lu Lu, Pmm2, ×8, 26.17, +4.6
Lu Lu Lu Lu Lu Tl Lu Lu Lu Tl Lu Lu Lu Lu Lu Lu Lu Lu Lu Lu Lu Lu Lu Lu Lu Lu Tl Lu Lu Lu Lu Lu Lu Lu Lu Tl Lu Lu Lu Lu, Pmma, ×4, 26.16, +6.0
Lu Lu Lu Lu Lu Lu Lu Lu Lu Lu Lu Lu Lu Lu Lu Lu Tl Lu Lu Lu Lu Lu Lu Lu Lu Tl Tl Lu Lu Lu Lu Lu Lu Lu Tl Lu Lu Lu Lu Lu, Pmm2, ×8, 26.17, +5.1
Lu Lu Lu Lu Lu Tl Lu Lu Lu Lu Lu Lu Lu Lu Lu Tl Lu Tl Lu Lu Lu Lu Lu Lu Lu Lu Tl Lu Lu Lu Lu Lu Lu Lu Lu Lu Lu Lu Lu Lu, Pmm2, ×8, 26.17, +4.9
Lu Lu Lu Lu Lu Tl Lu Tl Lu Tl Lu Lu Lu Lu Lu Lu Lu Lu Lu Lu Lu Lu Lu Lu Lu Lu Tl Lu Lu Lu Lu Lu Lu Lu Lu Lu Lu Lu Lu Lu, Pmm2, ×8, 26.16, +5.4
Lu Lu Lu Lu Lu Tl Tl Lu Lu Lu Lu Lu Lu Lu Lu Lu Lu Tl Lu Lu Lu Lu Lu Lu Lu Lu Lu Lu Lu Lu Lu Lu Lu Lu Lu Lu Lu Lu Tl Lu, Pmm2, ×8, 26.16, +5.1

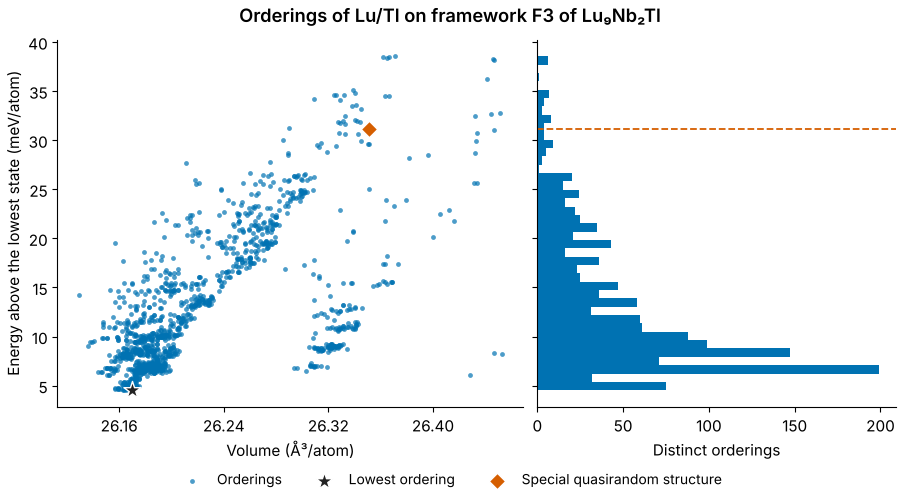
A sample of 1,380 orderings of Lu/Tl in the 48-atom cell of framework F3, weighted towards low energies, lies from +4.5 to +38.6 meV/atom once relaxed. The special quasirandom structure lies at +31.2.
